# Local structure and the atoms' vibrations: LuTa3SeBr22, polymorph S2

The nominal charges in LuTa3SeBr22 are Lu +3, Ta +5, Se +4 and Br -1.

The phonons here are calculated in the learned interatomic potential that was used for the structure search.

Total scattering and X-ray absorption fine structure see distances between atoms, blurred by vibration. Neighbours tend to move together, so the blur is less than their separate motions would give. For two atoms joined by the unit vector d, the mean square relative displacement is σ² = d·U₁·d + d·U₂·d − 2⟨(d·u₁)(d·u₂)⟩, where U is an atom's own mean square displacement and the last term is summed over all the phonons with their phases.

## Polymorph S2

The phonons are the learned potential's, from a supercell of 1431 atoms and a mesh of 14×12×4 wave vectors. Distances are those of its static structure, with no thermal expansion.

### Near contacts

Each row is a set of contacts that symmetry makes equal, in the first shell of its two elements. Two elements are listed if their shortest distance is within 1.25 times the larger of their nearest-neighbour distances. A shell ends at the widest gap in their distances that begins within 1.35 times the shortest. σ² is in Å². The last column is the share of the two atoms' separate motion at 300 K that their moving together removes.

| Pair | Length (Å) | In the primitive cell | σ² at 20 K | σ² at 100 K | σ² at 200 K | σ² at 300 K | σ² at 450 K | σ² at 600 K | Correlation |
| --- | --- | --- | --- | --- | --- | --- | --- | --- | --- |
| Se–Br | 2.366 | 1 | 0.0017 | 0.0019 | 0.0025 | 0.0034 | 0.0049 | 0.0063 | 91% |
| Se–Br | 2.377 | 1 | 0.0018 | 0.0019 | 0.0026 | 0.0036 | 0.0051 | 0.0067 | 90% |
| Se–Br | 2.575 | 1 | 0.0024 | 0.0030 | 0.0047 | 0.0067 | 0.0097 | 0.0128 | 80% |
| Se–Br | 2.597 | 1 | 0.0024 | 0.0032 | 0.0050 | 0.0071 | 0.0103 | 0.0137 | 79% |
| Se–Br | 2.808 | 1 | 0.0029 | 0.0040 | 0.0065 | 0.0094 | 0.0138 | 0.0183 | 75% |
| Se–Br | 2.812 | 1 | 0.0030 | 0.0042 | 0.0070 | 0.0100 | 0.0148 | 0.0195 | 75% |
| Lu–Br | 2.669 | 1 | 0.0018 | 0.0022 | 0.0034 | 0.0048 | 0.0069 | 0.0092 | 87% |
| Lu–Br | 2.677 | 1 | 0.0018 | 0.0022 | 0.0035 | 0.0049 | 0.0072 | 0.0095 | 87% |
| Lu–Br | 2.706 | 1 | 0.0019 | 0.0024 | 0.0038 | 0.0054 | 0.0079 | 0.0105 | 87% |
| Lu–Br | 2.708 | 1 | 0.0019 | 0.0024 | 0.0038 | 0.0054 | 0.0080 | 0.0105 | 87% |
| Lu–Br | 2.797 | 1 | 0.0023 | 0.0033 | 0.0055 | 0.0080 | 0.0118 | 0.0156 | 80% |
| Lu–Br | 2.803 | 1 | 0.0023 | 0.0033 | 0.0056 | 0.0081 | 0.0119 | 0.0158 | 80% |
| Ta–Br | 2.406 | 1 | 0.0012 | 0.0013 | 0.0017 | 0.0022 | 0.0031 | 0.0041 | 94% |
| Ta–Br | 2.407 | 1 | 0.0012 | 0.0013 | 0.0017 | 0.0022 | 0.0032 | 0.0041 | 94% |
| Ta–Br | 2.408 | 1 | 0.0012 | 0.0013 | 0.0017 | 0.0022 | 0.0031 | 0.0041 | 94% |
| Ta–Br | 2.409 | 1 | 0.0012 | 0.0013 | 0.0017 | 0.0022 | 0.0032 | 0.0041 | 94% |
| Ta–Br | 2.409 | 1 | 0.0012 | 0.0013 | 0.0017 | 0.0022 | 0.0032 | 0.0041 | 95% |
| Ta–Br | 2.411 | 1 | 0.0012 | 0.0013 | 0.0017 | 0.0022 | 0.0032 | 0.0041 | 94% |
| Ta–Br | 2.446 | 1 | 0.0013 | 0.0014 | 0.0019 | 0.0025 | 0.0036 | 0.0047 | 93% |
| Ta–Br | 2.449 | 1 | 0.0013 | 0.0014 | 0.0019 | 0.0025 | 0.0036 | 0.0047 | 94% |
| Ta–Br | 2.449 | 1 | 0.0013 | 0.0014 | 0.0019 | 0.0025 | 0.0036 | 0.0047 | 93% |
| Ta–Br | 2.461 | 1 | 0.0013 | 0.0014 | 0.0020 | 0.0026 | 0.0038 | 0.0049 | 93% |
| Ta–Br | 2.463 | 1 | 0.0013 | 0.0014 | 0.0020 | 0.0027 | 0.0038 | 0.0050 | 93% |
| Ta–Br | 2.475 | 1 | 0.0014 | 0.0015 | 0.0021 | 0.0029 | 0.0041 | 0.0054 | 92% |
| Ta–Br | 2.699 | 1 | 0.0020 | 0.0028 | 0.0047 | 0.0068 | 0.0099 | 0.0132 | 81% |
| Ta–Br | 2.701 | 1 | 0.0020 | 0.0029 | 0.0048 | 0.0068 | 0.0101 | 0.0133 | 83% |
| Ta–Br | 2.708 | 1 | 0.0021 | 0.0029 | 0.0048 | 0.0070 | 0.0102 | 0.0136 | 82% |
| Ta–Br | 2.710 | 1 | 0.0021 | 0.0029 | 0.0049 | 0.0070 | 0.0103 | 0.0137 | 81% |
| Ta–Br | 2.720 | 1 | 0.0021 | 0.0029 | 0.0048 | 0.0069 | 0.0102 | 0.0135 | 81% |
| Ta–Br | 2.726 | 1 | 0.0021 | 0.0029 | 0.0049 | 0.0070 | 0.0103 | 0.0137 | 81% |

Where a shell is narrow, a measurement sees its thermal σ² and the static variance of its lengths added together. By kind, and split at any gap of over 0.2 Å, these are:

| Pair | Contacts in the primitive cell | Mean length (Å) | Static variance (Å²) | Thermal σ² at 20 K (Å²) | At 300 K | Range of lengths (Å) | Range of σ² at 300 K |
| --- | --- | --- | --- | --- | --- | --- | --- |
| Se–Br from 2.37 Å | 4 | 2.479 | 0.0116 | 0.0021 | 0.0052 | 2.366 to 2.597 | 0.0034 to 0.0071 |
| Se–Br from 2.81 Å | 2 | 2.810 | 0.0000 | 0.0029 | 0.0097 | 2.808 to 2.812 | 0.0094 to 0.0100 |
| Lu–Br | 6 | 2.727 | 0.0029 | 0.0020 | 0.0061 | 2.669 to 2.803 | 0.0048 to 0.0081 |
| Ta–Br from 2.41 Å | 12 | 2.433 | 0.0006 | 0.0012 | 0.0024 | 2.406 to 2.475 | 0.0022 to 0.0029 |
| Ta–Br from 2.70 Å | 6 | 2.711 | 0.0001 | 0.0021 | 0.0069 | 2.699 to 2.726 | 0.0068 to 0.0070 |

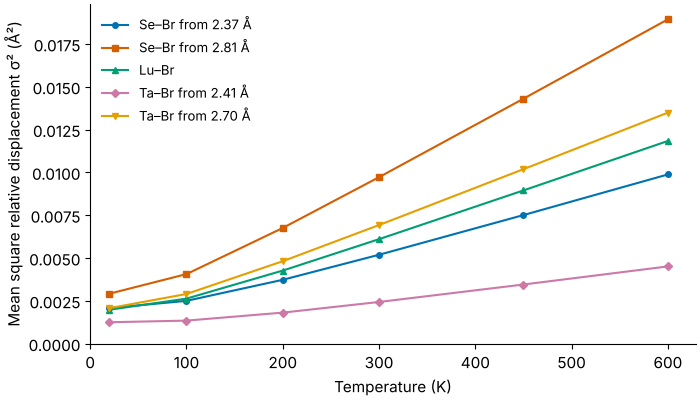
The mean σ² of each kind of near contact in S2. A stiff bond has a small value that rises slowly.

### Pair distribution

Every pair within 13.5 Å adds a Gaussian of variance σ² at its distance. With ρᵢⱼ(r) the pairs of two elements per Å and per atom, each counted from both of its atoms, ρ the atoms per Å³ and w an element's weight, G(r) = Σ wᵢ·wⱼ·ρᵢⱼ(r)/(⟨w⟩²·r) − 4πr·ρ. Here ρ = 1/30.411. For X-rays w is taken as the atomic number, and for neutrons it is the natural element's scattering length in pymatgen's table. At 300 K, in 1/Å²:

| r (Å) | X-rays | neutrons |
| --- | --- | --- |
| 1.20 | −0.50 | −0.50 |
| 1.30 | −0.54 | −0.54 |
| 1.40 | −0.58 | −0.58 |
| 1.50 | −0.62 | −0.62 |
| 1.60 | −0.66 | −0.66 |
| 1.70 | −0.70 | −0.70 |
| 1.80 | −0.74 | −0.74 |
| 1.90 | −0.79 | −0.79 |
| 2.00 | −0.83 | −0.83 |
| 2.10 | −0.87 | −0.87 |
| 2.20 | −0.90 | −0.90 |
| 2.30 | −0.59 | −0.57 |
| 2.40 | 2.91 | 1.78 |
| 2.50 | 1.05 | 0.45 |
| 2.60 | 0.20 | −0.04 |
| 2.70 | 1.34 | 0.66 |
| 2.80 | 0.31 | −0.04 |
| 2.90 | −0.81 | −0.85 |
| 3.00 | −1.18 | −1.18 |
| 3.10 | −1.27 | −1.26 |
| 3.20 | −1.25 | −1.23 |
| 3.30 | −0.98 | −0.86 |
| 3.40 | −0.09 | 0.32 |
| 3.50 | 1.16 | 1.97 |
| 3.60 | 1.75 | 2.76 |
| 3.70 | 1.57 | 2.53 |
| 3.80 | 1.22 | 2.05 |
| 3.90 | 0.95 | 1.55 |
| 4.00 | 0.57 | 0.86 |
| 4.10 | −0.04 | 0.00 |
| 4.20 | −0.68 | −0.73 |
| 4.30 | −1.05 | −1.12 |
| 4.40 | −1.00 | −1.17 |
| 4.50 | −0.80 | −1.06 |
| 4.60 | −0.67 | −0.99 |
| 4.70 | −0.69 | −0.99 |
| 4.80 | −0.63 | −0.87 |
| 4.90 | −0.41 | −0.58 |
| 5.00 | −0.18 | −0.31 |
| 5.10 | 0.13 | 0.10 |
| 5.20 | 0.00 | 0.03 |
| 5.30 | −0.37 | −0.29 |
| 5.40 | −0.70 | −0.57 |
| 5.50 | −0.92 | −0.81 |
| 5.60 | −1.02 | −1.01 |
| 5.70 | −0.88 | −1.03 |
| 5.80 | −0.44 | −0.74 |
| 5.90 | 0.15 | −0.28 |
| 6.00 | 0.57 | 0.13 |
| 6.10 | 0.76 | 0.48 |
| 6.20 | 0.93 | 0.87 |
| 6.30 | 1.16 | 1.31 |
| 6.40 | 1.34 | 1.66 |
| 6.50 | 1.25 | 1.69 |
| 6.60 | 0.78 | 1.28 |
| 6.70 | 0.15 | 0.62 |
| 6.80 | −0.27 | 0.10 |
| 6.90 | −0.20 | 0.03 |
| 7.00 | 0.35 | 0.41 |
| 7.10 | 1.00 | 0.89 |
| 7.20 | 1.29 | 1.07 |
| 7.30 | 1.10 | 0.84 |
| 7.40 | 0.64 | 0.36 |
| 7.50 | 0.21 | −0.12 |
| 7.60 | −0.09 | −0.49 |
| 7.70 | −0.30 | −0.76 |
| 7.80 | −0.52 | −0.97 |
| 7.90 | −0.74 | −1.13 |
| 8.00 | −0.95 | −1.22 |

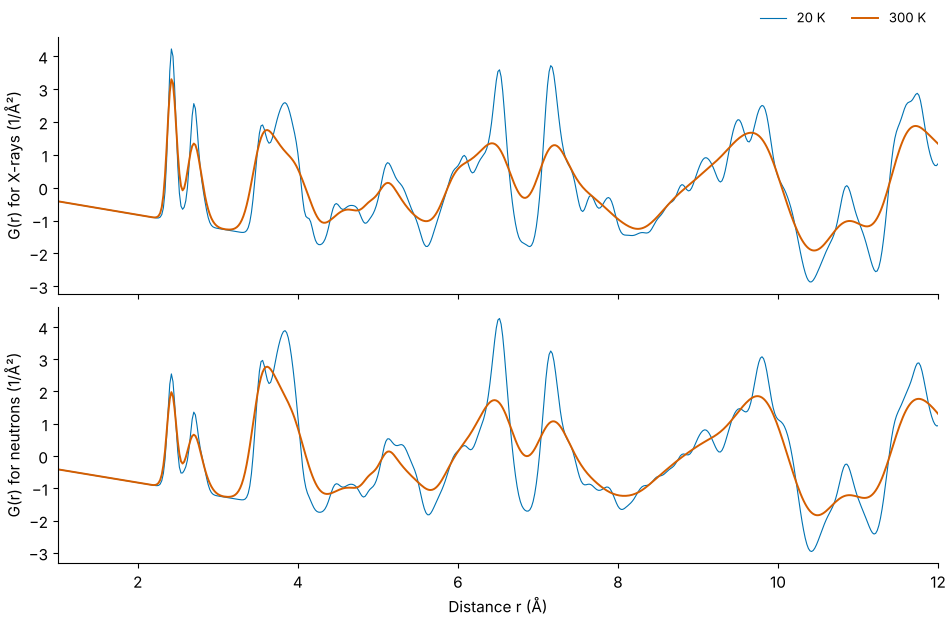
The reduced pair distribution function of S2 at 20 and 300 K, weighted for X-rays and for neutrons. The peaks' widths come from harmonic vibration alone, with no instrument's blur.

### Kinetic energies and isotopes

An atom's kinetic energy K is half of its share of every mode's energy, and its mean force constant is its mass times its mean square angular frequency. K exceeds the classical 3kT/2 by an amount that, when hot, goes as the force constant over the mass, so among one element's sites the stiffest draws the heavy isotopes most. Modes too soft to count elsewhere are given their classical energy here. For a nominal isotope one unit heavier than the element's mean mass m, whether or not it has one, ln β = (K/kT − 3/2)/(m + 1), to first order in the mass. For the first site below at 300 K that is (41.601/25.852 − 1.5)/(78.97 + 1) = 1.37×10⁻³. Between two phases at equilibrium the difference of their 1000 ln β is the vibrational part of the fractionation, per thousand. In the heaviest elements the nucleus's size matters more.

| Element | Atoms | Nearest neighbour (Å) | K at 20 K (meV) | K at 300 K | K at 600 K | Force constant (N/m) | 1000 ln β at 300 K | At 600 K |
| --- | --- | --- | --- | --- | --- | --- | --- | --- |
| Se | 1 | 2.366 | 16.778 | 41.601 | 78.990 | 180 | 1.37 | 0.35 |
| Br | 1 | 2.406 | 11.215 | 40.337 | 78.347 | 101 | 0.75 | 0.19 |
| Br | 1 | 2.677 | 10.066 | 39.818 | 78.080 | 67 | 0.50 | 0.13 |
| Br | 1 | 2.463 | 10.934 | 40.148 | 78.249 | 88 | 0.65 | 0.17 |
| Br | 1 | 2.701 | 11.962 | 40.151 | 78.247 | 88 | 0.66 | 0.17 |
| Br | 1 | 2.449 | 11.032 | 40.197 | 78.274 | 91 | 0.68 | 0.17 |
| Br | 1 | 2.706 | 11.325 | 40.045 | 78.194 | 81 | 0.61 | 0.15 |
| Br | 1 | 2.377 | 9.819 | 39.889 | 78.118 | 71 | 0.53 | 0.13 |
| Br | 1 | 2.575 | 10.436 | 39.882 | 78.112 | 71 | 0.53 | 0.13 |
| Br | 1 | 2.409 | 11.045 | 40.289 | 78.323 | 98 | 0.72 | 0.18 |
| Br | 1 | 2.449 | 10.886 | 40.184 | 78.268 | 91 | 0.67 | 0.17 |
| Br | 1 | 2.446 | 11.081 | 40.210 | 78.281 | 92 | 0.68 | 0.17 |
| Br | 1 | 2.669 | 10.083 | 39.829 | 78.085 | 67 | 0.50 | 0.13 |
| Br | 1 | 2.407 | 11.155 | 40.312 | 78.335 | 99 | 0.73 | 0.19 |
| Br | 1 | 2.461 | 10.737 | 40.130 | 78.240 | 87 | 0.65 | 0.16 |
| Br | 1 | 2.366 | 9.984 | 39.933 | 78.140 | 74 | 0.55 | 0.14 |
| Br | 1 | 2.411 | 11.155 | 40.299 | 78.328 | 98 | 0.73 | 0.18 |
| Br | 1 | 2.409 | 11.054 | 40.289 | 78.323 | 98 | 0.72 | 0.18 |
| Br | 1 | 2.708 | 11.217 | 40.029 | 78.186 | 80 | 0.60 | 0.15 |
| Br | 1 | 2.475 | 10.662 | 40.081 | 78.215 | 84 | 0.62 | 0.16 |
| Br | 1 | 2.699 | 11.960 | 40.153 | 78.249 | 88 | 0.66 | 0.17 |
| Br | 1 | 2.597 | 10.376 | 39.858 | 78.100 | 69 | 0.52 | 0.13 |
| Br | 1 | 2.408 | 11.146 | 40.304 | 78.331 | 99 | 0.73 | 0.19 |
| Lu | 1 | 2.669 | 9.598 | 39.847 | 78.096 | 150 | 0.24 | 0.06 |
| Ta | 1 | 2.407 | 12.805 | 40.736 | 78.551 | 287 | 0.42 | 0.11 |
| Ta | 1 | 2.406 | 12.787 | 40.723 | 78.544 | 285 | 0.41 | 0.11 |
| Ta | 1 | 2.408 | 12.804 | 40.731 | 78.548 | 286 | 0.42 | 0.11 |

## Limits

As a test, six supercells were drawn from the harmonic phonons' own distribution of displacements, with zero-point motion. This is the rms force that the harmonic constants miss in them, as a share of the whole, at the first of 100, 300 and 600 K where it passes 40%. The test's supercell is smaller than the phonons', and has harmonic constants of its own. A large share need not shift an element's mean frequency much.

| T (K) | All atoms of S2 | Se | Br | Lu | Ta |
| --- | --- | --- | --- | --- | --- |
| 600 | 40% | 32% | 43% | 38% | 33% |

The motion is harmonic, so the peaks are symmetric. These values have no error bar of their own. With the force constants interpolated between the supercell's own wave vectors, S2 has imaginary modes down to 0.14i THz, which are left out of any sum that meets them. At q = (−1/26, 3/26, −3/26) in the conventional cell's reciprocal axes, interpolation gives 0.14i THz, and a supercell that holds that wave vector gives 0.24 THz. So that mode is an artefact of the interpolation. For Br in S2 43% of the rms force isn't harmonic at 600 K, so that element's motion is rough from there. No separate long-range electric term is added to the phonons, so the splitting of longitudinal from transverse optical modes is missing at Γ and rough near it.
